# Inelastic neutron scattering: TiRe6Si2O18, polymorph S1

The nominal charges in TiRe6Si2O18 are Ti +4, Re +4, Si +4 and O -2.

The phonons here are calculated in the learned interatomic potential that was used for the structure search.

A neutron that creates a phonon loses that phonon's energy, so the scattering at each momentum transfer Q maps the spectrum. For one mode of angular frequency ω and eigenvector e, the strength is |Σ b·exp(−Q·U·Q/2)·(Q·e)/√m|²·(n + 1)·ħ/(2ω). Σ runs over the primitive cell's N atoms, b is the natural element's coherent scattering length in pymatgen's table, U the atom's mean square displacement, m its mass and n the mode's occupation. The dynamical matrix is taken at Q with the atoms' positions in its phases, so e already holds the phase factor through which the atoms interfere. S(Q, E) is the sum of the strengths in an energy bin, averaged over the directions of Q, and divided by N and by the bin's width. Modes under 0.1 THz are left out.

Polymorph S1's values are those of ordering S1 (P-31m, 27 atoms) alone. It stands for 100% of the weight at 300 K, which is its own and that of any other orderings that weren't calculated and are assigned to it. It is periodic, so disorder among the sites isn't included.

## Polymorph S1

The phonons are the learned potential's, from a supercell of 3483 atoms. In each of 40 shells of Q, 0.25 1/Å thick, 100 vectors were drawn at random. The table gives S(Q, E) in thousandths of fm² per meV and atom, averaged over ranges of Q in 1/Å. Empty rows are skipped. Below the optical modes the scattering comes from few of the vectors, and is the least sure. Warming fills the low modes, but its thermal factor also weakens every one-phonon line, so the warm spectrum can lie under the cold one at high energies.

| Energy (meV) | 20 K, Q 0 to 2 | 20 K, Q 2 to 4 | 20 K, Q 4 to 6 | 20 K, Q 6 to 8 | 20 K, Q 8 to 10 | 300 K, Q 2 to 10 |
| --- | --- | --- | --- | --- | --- | --- |
| 0.0 to 2.6 | 0.1 | 0.0 | 0.1 | 0.3 | 0.0 | 0.8 |
| 2.6 to 5.3 | 0.0 | 0.1 | 3.2 | 2.6 | 5.2 | 16.2 |
| 5.3 to 7.9 | 0.1 | 0.2 | 5.0 | 3.7 | 15.5 | 24.6 |
| 7.9 to 10.5 | 0.1 | 1.3 | 4.6 | 8.3 | 21.1 | 26.9 |
| 10.5 to 13.1 | 0.2 | 2.9 | 8.2 | 15.2 | 31.0 | 36.3 |
| 13.1 to 15.8 | 0.4 | 5.0 | 11.7 | 28.9 | 38.8 | 45.8 |
| 15.8 to 18.4 | 0.6 | 9.6 | 22.7 | 49.8 | 80.1 | 78.3 |
| 18.4 to 21.0 | 0.5 | 8.9 | 23.0 | 46.5 | 66.0 | 63.3 |
| 21.0 to 23.6 | 0.7 | 8.6 | 20.2 | 48.3 | 67.5 | 58.5 |
| 23.6 to 26.3 | 0.5 | 7.3 | 15.6 | 34.6 | 50.5 | 41.0 |
| 26.3 to 28.9 | 0.7 | 5.7 | 11.6 | 29.5 | 41.3 | 31.5 |
| 28.9 to 31.5 | 0.4 | 2.6 | 6.2 | 13.5 | 21.8 | 15.1 |
| 31.5 to 34.1 | 0.3 | 5.1 | 13.4 | 24.5 | 35.6 | 24.9 |
| 34.1 to 36.8 | 0.0 | 0.1 | 0.3 | 0.6 | 0.6 | 0.5 |
| 36.8 to 39.4 | 0.2 | 3.9 | 11.6 | 19.1 | 28.1 | 18.7 |
| 39.4 to 42.0 | 0.8 | 13.8 | 37.5 | 67.6 | 108.1 | 65.7 |
| 42.0 to 44.7 | 0.9 | 14.5 | 40.8 | 69.4 | 106.2 | 65.4 |
| 44.7 to 47.3 | 1.5 | 12.9 | 30.3 | 55.6 | 82.2 | 50.3 |
| 47.3 to 49.9 | 0.3 | 3.8 | 9.7 | 18.5 | 28.6 | 16.3 |
| 49.9 to 52.5 | 0.7 | 4.5 | 11.2 | 20.3 | 33.4 | 18.5 |
| 52.5 to 55.2 | 1.3 | 6.4 | 14.9 | 25.7 | 43.3 | 23.7 |
| 55.2 to 57.8 | 0.7 | 2.6 | 6.2 | 13.5 | 18.7 | 10.6 |
| 57.8 to 60.4 | 1.1 | 8.0 | 22.2 | 40.6 | 62.1 | 34.4 |
| 60.4 to 63.0 | 1.5 | 11.9 | 33.8 | 59.2 | 87.6 | 49.5 |
| 63.0 to 65.7 | 1.7 | 11.0 | 28.8 | 54.5 | 77.0 | 43.8 |
| 65.7 to 68.3 | 0.8 | 3.8 | 10.6 | 16.8 | 28.0 | 14.9 |
| 68.3 to 70.9 | 0.7 | 4.2 | 11.3 | 20.5 | 32.6 | 17.2 |
| 70.9 to 73.5 | 0.4 | 2.6 | 8.1 | 12.3 | 21.6 | 11.2 |
| 73.5 to 76.2 | 0.7 | 7.1 | 18.9 | 30.9 | 54.2 | 27.7 |
| 76.2 to 78.8 | 2.6 | 9.9 | 26.2 | 50.4 | 77.8 | 40.7 |
| 81.4 to 84.1 | 0.0 | 0.1 | 0.3 | 0.9 | 0.8 | 0.5 |
| 84.1 to 86.7 | 0.8 | 5.8 | 14.0 | 25.8 | 39.6 | 20.8 |
| 86.7 to 89.3 | 0.5 | 5.1 | 13.7 | 24.8 | 39.3 | 20.2 |
| 89.3 to 91.9 | 0.3 | 3.7 | 8.9 | 16.8 | 26.6 | 13.6 |
| 91.9 to 94.6 | 0.3 | 3.8 | 9.1 | 16.5 | 25.0 | 13.2 |
| 94.6 to 97.2 | 0.1 | 1.1 | 2.8 | 4.2 | 7.1 | 3.7 |
| 97.2 to 99.8 | 0.2 | 1.6 | 4.0 | 7.0 | 11.9 | 6.0 |
| 99.8 to 102.4 | 0.8 | 4.3 | 11.8 | 22.7 | 34.3 | 17.7 |
| 102.4 to 105.1 | 0.8 | 3.8 | 11.1 | 20.3 | 31.7 | 16.1 |
| 105.1 to 107.7 | 0.6 | 2.2 | 5.2 | 11.3 | 16.7 | 8.5 |
| 107.7 to 110.3 | 0.1 | 0.3 | 1.0 | 1.5 | 2.5 | 1.3 |
| 110.3 to 112.9 | 0.0 | 0.0 | 0.0 | 0.0 | 0.0 | 0.0 |
| 112.9 to 115.6 | 1.1 | 2.4 | 7.3 | 15.7 | 23.4 | 11.7 |
| 115.6 to 118.2 | 0.1 | 0.1 | 0.8 | 1.2 | 2.1 | 1.0 |

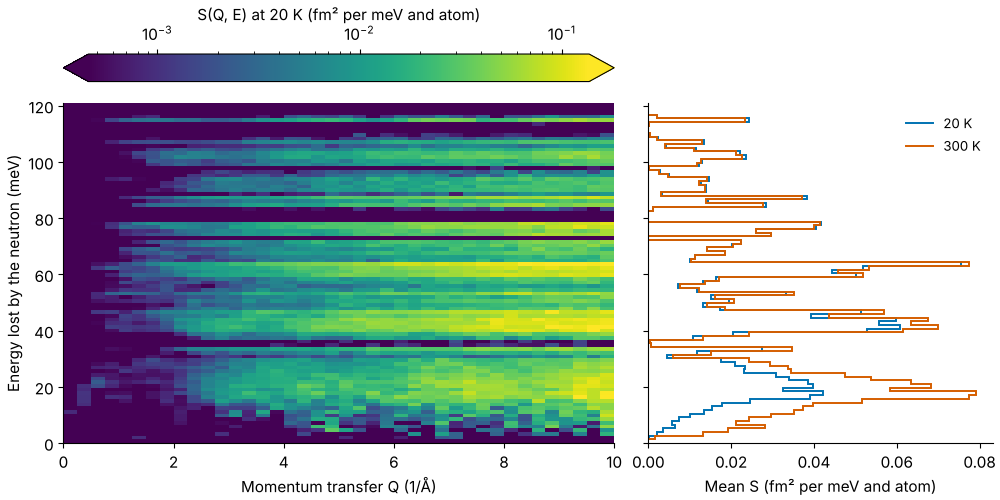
The coherent one-phonon scattering by a powder of S1 at 20 K (left, on a logarithmic scale), and its mean over Q from 2 to 10 1/Å at two temperatures (right). The speckle comes from sampling 100 vectors in each shell of Q.

These are the peaks of the mean spectrum at 20 K. A peak is a bin, 1.31 meV wide, that stands over three combined standard errors above the dip between it and any higher one. The search starts after the first bin that lies wholly above 0.1 THz, and at most the ten highest are listed.

| Energy (meV) | THz | S (fm² per meV and atom) | Standard error of S over ten batches of directions |
| --- | --- | --- | --- |
| 17.7 | 4.29 | 0.0421 | ±0.0025 |
| 20.4 | 4.92 | 0.0398 | ±0.0014 |
| 41.4 | 10.00 | 0.0608 | ±0.0014 |
| 46.6 | 11.27 | 0.0513 | ±0.0015 |
| 53.2 | 12.86 | 0.0334 | ±0.0012 |
| 59.8 | 14.45 | 0.0500 | ±0.0012 |
| 63.7 | 15.40 | 0.0756 | ±0.0012 |
| 78.1 | 18.90 | 0.0418 | ±0.0007 |
| 84.7 | 20.48 | 0.0283 | ±0.0009 |
| 87.3 | 21.12 | 0.0383 | ±0.0008 |

## Limits

The bars cover the sampling alone. Incoherent scattering, absorption, scattering by several phonons and the modes' widths are left out, as is which Q and E an instrument can reach. No separate long-range electric term is added to the phonons, so the splitting of longitudinal from transverse optical modes is missing at Γ and rough near it.
